# Growing a film: the amorphous limit and substrates: Na5SbO, polymorph S1

The nominal charges in Na5SbO are Na +1, Sb -3 and O -2.

Five copies of S1, of 112 atoms each, were melted in the learned potential at 2500 K, which is superheated and no melting point, and held there for 8 ps. Each liquid was relaxed as it stood, and also cooled from 1875 to 500 K at 43 K/ps and then relaxed.

To melt it, the crystal was expanded and heated in steps. The slowest element's mean square displacement in each step, as the median of the five, and then in each held liquid over its second half:
```
1200 K  0.61 Å²
1600 K  0.87 Å²
2000 K  1.38 Å²
2500 K  7.96 Å²
in the liquids: 28.3 14.3 22.0 24.5 13.3 Å²
```

Energies in meV/atom at 0 K. Strongest Bragg peak (S1 has 0.94; above 0.5 not counted as a glass). Share of the nominal anions bonded to another one.
```
melt  quench   E - E(S1)  V/V(S1)  Bragg peak  paired anions
   1  at once     +113.0     1.15        0.13           0.12
   2  at once     +104.3     1.11        0.14           0.06
   3  at once      +87.2     1.13        0.17           0.06
   4  at once      +98.8     1.14        0.16           0.09
   5  at once     +121.1     1.16        0.13           0.12
   1  cooled       +70.5     1.13        0.13           0.00
   2  cooled       +64.5     1.11        0.16           0.00
   3  cooled       +72.4     1.12        0.13           0.00
   4  cooled       +67.7     1.11        0.12           0.00
   5  cooled       +67.9     1.13        0.12           0.00
at once: 5 glasses, lowest +87.2, mean +104.9, standard deviation 13.0
cooled: 5 glasses, lowest +64.5, mean +68.6, standard deviation 3.0
```

The samples are small and were cooled in picoseconds, so a real amorphous film would lie lower, and the limit is an upper bound. The standard deviation is between melts, and leaves out the error of the potential. Only lattices were compared, with nothing calculated of the interface or of reactions at it. Matches in large cells often arise by chance.

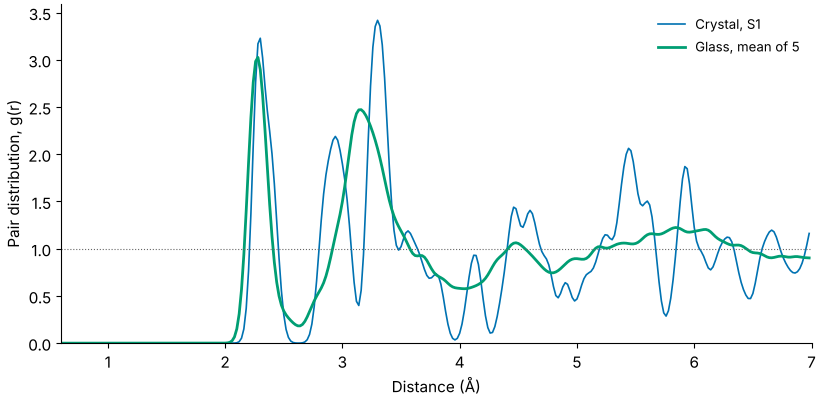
The pair distribution of all atoms in S1 and in the cooled glasses, broadened by 0.05 Å.

Each close polymorph's matches follow. Planes are indexed in the conventional cell on the first line, and a positive strain stretches the film.

```
S1: Pnma, a b c 5.921 6.313 15.894, angles 90.0 90.0 90.0, from DFT
substrate  face        film plane  cells, film:substrate  area (Å²)  film's strains (%)
TiO2       (1 1 0)     (0 0 1)                       1:2       38.3  +2.65 -0.32
MgF2       (1 1 0)     (0 0 1)                       1:2       39.4  +2.93 +2.34
InP        (1 1 0)     (0 0 1)                       2:3       73.5  -0.59 -1.11
MgO        (1 1 0)     (0 0 1)                       2:6       74.4  -0.01 -0.53
AlN        (0 0 0 1)   (1 0 0)                      1:12      100.0  +1.40 -1.75
ZnO        (0 0 0 1)   (1 0 1)                      1:12      108.5  +2.35 -1.02
substrates that match: 9 of 29, the first 6 shown
```

```
S2: C2/m, a b c 15.880 6.319 5.940, angles 90.0 90.9 90.0, from DFT
substrate  face        film plane  cells, film:substrate  area (Å²)  film's strains (%)
TiO2       (1 1 0)     (1 0 0)                       1:2       38.3  +2.57 -0.63
MgF2       (1 1 0)     (1 0 0)                       1:2       39.4  +2.84 +2.02
InP        (1 1 0)     (1 1 0)                       1:2       49.0  -0.60 -2.86
MgO        (1 1 0)     (1 1 0)                       1:4       49.6  -0.02 -2.30
LiF        (0 0 1)     (1 1 -1)                      1:9       71.2  +2.88 -2.75
AlN        (0 0 0 1)   (0 0 1)                      2:12      100.0  +1.49 -1.83
substrates that match: 8 of 29, the first 6 shown
```

```
S3: C2/m, a b c 32.273 6.268 5.968, angles 90.0 99.6 90.0, from DFT
substrate  face        film plane  cells, film:substrate  area (Å²)  film's strains (%)
InP        (1 1 0)     (1 0 0)                       2:3       73.5  -0.39 -1.37
MgO        (1 1 0)     (1 0 0)                       2:6       74.4  +0.18 -0.79
GaP        (0 0 1)     (1 0 0)                       2:5       74.0  +1.89 -2.99
AlN        (0 0 0 1)   (0 0 1)                      1:12      100.0  -0.13 -1.04
SiC        (0 0 0 1)   (0 0 1)                      1:12       98.2  -1.01 -1.92
substrates that match: 5 of 29
```

```
S4: Pm, a b c 5.902 6.320 15.966, angles 90.0 90.5 90.0, from DFT
substrate  face        film plane  cells, film:substrate  area (Å²)  film's strains (%)
TiO2       (1 1 0)     (0 0 1)                       1:2       38.3  +2.55 +0.00
MgF2       (1 1 0)     (0 0 1)                       1:2       39.4  +2.83 +2.67
InP        (1 1 0)     (0 0 1)                       2:3       73.5  -0.27 -1.21
MgO        (1 1 0)     (0 0 1)                       2:6       74.4  +0.31 -0.63
AlN        (0 0 0 1)   (1 0 0)                      1:12      100.0  +0.93 -1.85
ZnO        (0 0 0 1)   (1 0 -1)                     1:12      108.5  +2.24 -1.07
substrates that match: 8 of 29, the first 6 shown
```

```
S6: P2_1/m, a b c 5.912 6.256 8.496, angles 90.0 109.6 90.0, from DFT
substrate  face        film plane  cells, film:substrate  area (Å²)  film's strains (%)
BaF2       (1 1 0)     (1 0 -1)                      1:2       53.8  +1.73 -1.43
Au         (1 1 1)     (0 1 1)                       1:8       58.3  -0.81 -2.11
InP        (1 1 0)     (0 0 1)                       2:3       73.5  -0.19 -0.42
MgO        (1 1 1)     (0 1 1)                       1:8       60.7  +1.21 -0.11
Si         (0 0 1)     (0 0 1)                       2:5       73.8  +2.78 -2.87
GaP        (0 0 1)     (0 0 1)                       2:5       74.0  +2.87 -2.79
substrates that match: 7 of 29, the first 6 shown
```

```
S8: P2_1/c, a b c 8.620 5.925 12.544, angles 90.0 111.5 90.0, from DFT
substrate  face        film plane  cells, film:substrate  area (Å²)  film's strains (%)
MgO        (1 1 0)     (0 0 1)                       1:4       49.6  -0.08 -2.86
InP        (1 1 0)     (1 0 0)                       1:3       73.5  -0.45 -0.66
substrates that match: 2 of 29
```

```
S12: Ima2, a b c 6.269 31.881 5.958, angles 90.0 90.0 90.0, from DFT
substrate  face        film plane  cells, film:substrate  area (Å²)  film's strains (%)
InP        (1 1 0)     (0 1 0)                       2:3       73.5  -0.40 -1.19
MgO        (1 1 0)     (0 1 0)                       2:6       74.4  +0.18 -0.62
GaP        (0 0 1)     (0 1 0)                       2:5       74.0  +2.07 -2.99
AlN        (0 0 0 1)   (0 1 1)                      1:12      100.0  -0.62 -1.05
SiC        (0 0 0 1)   (0 1 1)                      1:12       98.2  -1.50 -1.93
substrates that match: 5 of 29
```

```
S7: Pnma, a b c 11.027 6.265 8.587, angles 90.0 90.0 90.0, from DFT
substrate  face        film plane  cells, film:substrate  area (Å²)  film's strains (%)
BaF2       (1 1 0)     (1 0 0)                       1:2       53.8  +1.55 -1.58
AlN        (0 0 0 1)   (0 0 1)                       1:8       66.6  -0.98 -2.57
Cu         (1 1 1)     (1 0 0)                      2:20      109.8  +1.57 +0.48
LiF        (0 0 1)     (0 1 0)                      1:12       94.9  +2.01 -1.75
MgO        (0 0 1)     (1 0 0)                      2:12      105.2  +0.24 -2.49
CaF2       (0 0 1)     (0 1 1)                       1:8      117.2  +1.85 -1.83
substrates that match: 10 of 29, the first 6 shown
```

```
S5: P2_1/c, a b c 8.551 6.027 12.531, angles 90.0 111.6 90.0, from DFT
substrate  face        film plane  cells, film:substrate  area (Å²)  film's strains (%)
InP        (1 1 0)     (0 0 1)                       1:2       49.0  -2.33 -2.65
MgO        (1 1 0)     (0 0 1)                       1:4       49.6  -1.77 -2.08
BaF2       (1 1 0)     (0 0 1)                       1:2       53.8  +2.30 +1.97
substrates that match: 3 of 29
```

Those substrates' conventional cells, in Å, as relaxed in r²SCAN+rVV10:
```
TiO2     P4_2/mnm  4.583 4.583 2.951
MgF2     P4_2/mnm  4.595 4.595 3.030
InP      F-43m     5.887 5.887 5.887
MgO      Fm-3m     4.187 4.187 4.187
AlN      P6_3mc    3.101 3.101 4.969
ZnO      P6_3mc    3.231 3.231 5.201
LiF      Fm-3m     3.977 3.977 3.977
GaP      F-43m     5.439 5.439 5.439
SiC      P6_3mc    3.074 3.074 10.063
BaF2     Fm-3m     6.166 6.166 6.166
Au       Fm-3m     4.103 4.103 4.103
Si       Fd-3m     5.434 5.434 5.434
Cu       Fm-3m     3.561 3.561 3.561
CaF2     Fm-3m     5.413 5.413 5.413
```
